# Inelastic neutron scattering: Si4SnPbO12, polymorph F1

The nominal charges in Si4SnPbO12 are Si +4, Sn +4, Pb +4 and O -2.

The phonons here are calculated in the learned interatomic potential that was used for the structure search.

A neutron that creates a phonon loses that phonon's energy, so the scattering at each momentum transfer Q maps the spectrum. For one mode of angular frequency ω and eigenvector e, the strength is |Σ b·exp(−Q·U·Q/2)·(Q·e)/√m|²·(n + 1)·ħ/(2ω). Σ runs over the primitive cell's N atoms, b is the natural element's coherent scattering length in pymatgen's table, U the atom's mean square displacement, m its mass and n the mode's occupation. The dynamical matrix is taken at Q with the atoms' positions in its phases, so e already holds the phase factor through which the atoms interfere. S(Q, E) is the sum of the strengths in an energy bin, averaged over the directions of Q, and divided by N and by the bin's width. Modes under 0.1 THz are left out.

Polymorph F1's values are those of ordering F1-1 (P-31m, 18 atoms) alone. It stands for 100% of the weight at 300 K, which is its own and that of any other orderings that weren't calculated and are assigned to it. It is periodic, so disorder among the sites isn't included.

## Polymorph F1

The phonons are the learned potential's, from a supercell of 3600 atoms. In each of 40 shells of Q, 0.25 1/Å thick, 100 vectors were drawn at random. The table gives S(Q, E) in thousandths of fm² per meV and atom, averaged over ranges of Q in 1/Å. Empty rows are skipped. Below the optical modes the scattering comes from few of the vectors, and is the least sure. Warming fills the low modes, but its thermal factor also weakens every one-phonon line, so the warm spectrum can lie under the cold one at high energies.

| Energy (meV) | 20 K, Q 0 to 2 | 20 K, Q 2 to 4 | 20 K, Q 4 to 6 | 20 K, Q 6 to 8 | 20 K, Q 8 to 10 | 300 K, Q 2 to 10 |
| --- | --- | --- | --- | --- | --- | --- |
| 0.0 to 2.6 | 0.0 | 0.0 | 0.0 | 0.0 | 1.9 | 3.9 |
| 2.6 to 5.2 | 0.0 | 0.5 | 1.9 | 2.0 | 4.2 | 11.9 |
| 5.2 to 7.8 | 0.0 | 0.3 | 3.9 | 3.0 | 11.2 | 18.8 |
| 7.8 to 10.3 | 0.1 | 0.5 | 5.1 | 8.4 | 13.8 | 21.7 |
| 10.3 to 12.9 | 0.2 | 2.3 | 8.2 | 9.8 | 21.9 | 26.5 |
| 12.9 to 15.5 | 0.6 | 10.6 | 24.3 | 50.5 | 79.9 | 87.5 |
| 15.5 to 18.1 | 0.3 | 3.3 | 8.9 | 19.5 | 29.2 | 28.8 |
| 18.1 to 20.7 | 0.3 | 2.5 | 6.1 | 12.5 | 15.7 | 16.0 |
| 20.7 to 23.3 | 0.6 | 7.2 | 18.2 | 36.8 | 55.7 | 47.5 |
| 23.3 to 25.8 | 0.1 | 2.2 | 7.2 | 14.9 | 22.2 | 17.5 |
| 25.8 to 28.4 | 0.4 | 7.3 | 25.5 | 36.3 | 53.9 | 43.7 |
| 28.4 to 31.0 | 0.5 | 7.4 | 20.0 | 34.7 | 59.3 | 40.9 |
| 31.0 to 33.6 | 0.9 | 10.3 | 25.5 | 42.6 | 74.0 | 49.2 |
| 33.6 to 36.2 | 0.4 | 3.8 | 9.3 | 10.8 | 23.9 | 14.9 |
| 36.2 to 38.8 | 0.4 | 4.7 | 14.5 | 26.7 | 36.4 | 24.9 |
| 38.8 to 41.3 | 0.5 | 7.3 | 20.2 | 34.7 | 54.1 | 33.9 |
| 41.3 to 43.9 | 0.6 | 7.3 | 19.0 | 31.5 | 49.4 | 30.5 |
| 43.9 to 46.5 | 0.3 | 4.8 | 15.2 | 22.7 | 32.4 | 21.0 |
| 46.5 to 49.1 | 0.6 | 5.2 | 16.0 | 32.0 | 45.4 | 27.0 |
| 49.1 to 51.7 | 0.5 | 5.6 | 16.3 | 31.2 | 43.8 | 26.1 |
| 51.7 to 54.3 | 0.3 | 3.7 | 8.6 | 16.4 | 26.7 | 14.6 |
| 54.3 to 56.9 | 0.7 | 7.9 | 20.9 | 39.3 | 66.4 | 35.0 |
| 56.9 to 59.4 | 1.1 | 9.8 | 26.7 | 45.3 | 74.1 | 40.2 |
| 59.4 to 62.0 | 1.0 | 6.5 | 15.1 | 28.9 | 46.3 | 24.8 |
| 62.0 to 64.6 | 0.8 | 5.3 | 12.4 | 24.7 | 40.7 | 20.9 |
| 64.6 to 67.2 | 1.1 | 5.7 | 16.0 | 31.1 | 40.4 | 23.4 |
| 67.2 to 69.8 | 0.4 | 8.1 | 18.8 | 33.0 | 52.3 | 28.2 |
| 69.8 to 72.4 | 0.5 | 5.3 | 14.0 | 23.7 | 41.2 | 21.0 |
| 72.4 to 74.9 | 0.4 | 4.6 | 12.3 | 20.9 | 35.1 | 18.1 |
| 74.9 to 77.5 | 0.3 | 4.9 | 10.4 | 22.5 | 32.1 | 17.2 |
| 77.5 to 80.1 | 0.4 | 4.8 | 11.2 | 21.3 | 31.2 | 16.8 |
| 80.1 to 82.7 | 0.4 | 5.2 | 11.6 | 20.9 | 33.1 | 17.3 |
| 82.7 to 85.3 | 0.7 | 4.7 | 12.9 | 24.0 | 39.8 | 19.8 |
| 85.3 to 87.9 | 0.8 | 5.0 | 13.1 | 22.0 | 35.6 | 18.3 |
| 87.9 to 90.5 | 1.2 | 5.4 | 15.5 | 28.6 | 47.9 | 23.5 |
| 90.5 to 93.0 | 0.3 | 1.9 | 4.5 | 10.4 | 13.8 | 7.4 |
| 93.0 to 95.6 | 0.5 | 2.5 | 5.9 | 12.4 | 20.4 | 9.8 |
| 95.6 to 98.2 | 1.0 | 4.1 | 10.0 | 23.2 | 29.4 | 16.0 |
| 98.2 to 100.8 | 0.3 | 1.4 | 4.1 | 6.6 | 10.6 | 5.4 |
| 100.8 to 103.4 | 1.1 | 3.7 | 12.6 | 21.5 | 31.3 | 16.5 |
| 103.4 to 106.0 | 3.0 | 7.7 | 22.8 | 46.8 | 64.6 | 33.8 |
| 106.0 to 108.5 | 0.5 | 1.7 | 3.4 | 8.5 | 11.2 | 5.9 |
| 108.5 to 111.1 | 0.2 | 0.8 | 1.7 | 2.8 | 4.0 | 2.2 |
| 111.1 to 113.7 | 0.3 | 1.4 | 2.8 | 5.6 | 9.7 | 4.6 |
| 113.7 to 116.3 | 0.1 | 0.8 | 1.3 | 2.5 | 4.2 | 2.1 |
| 116.3 to 118.9 | 0.0 | 0.2 | 0.5 | 0.7 | 1.6 | 0.7 |
| 118.9 to 121.5 | 0.0 | 0.1 | 0.2 | 0.2 | 0.9 | 0.3 |
| 121.5 to 124.0 | 0.0 | 0.0 | 0.0 | 0.1 | 0.4 | 0.1 |
| 124.0 to 126.6 | 0.0 | 0.0 | 0.0 | 0.0 | 0.0 | 0.0 |

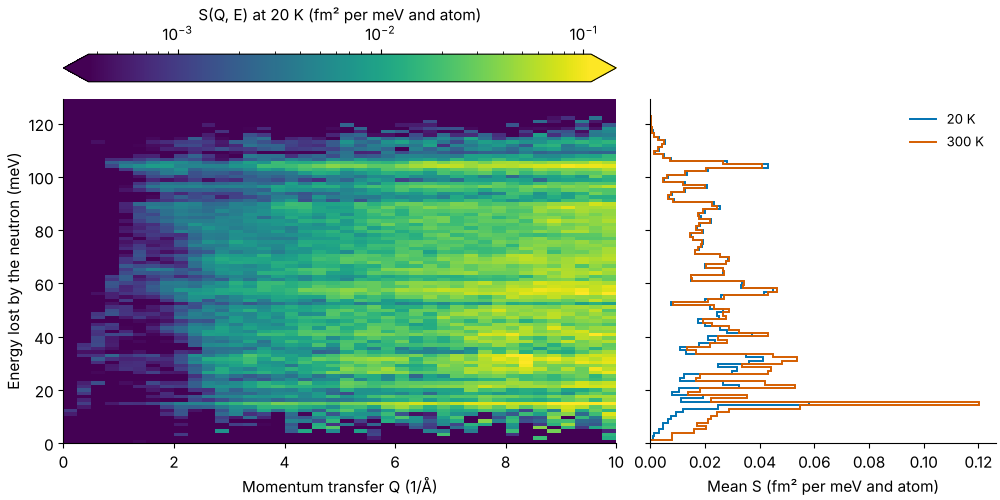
The coherent one-phonon scattering by a powder of F1 at 20 K (left, on a logarithmic scale), and its mean over Q from 2 to 10 1/Å at two temperatures (right). The speckle comes from sampling 100 vectors in each shell of Q.

These are the peaks of the mean spectrum at 20 K. A peak is a bin, 1.29 meV wide, that stands over three combined standard errors above the dip between it and any higher one. The search starts after the first bin that lies wholly above 0.1 THz, and at most the ten highest are listed.

| Energy (meV) | THz | S (fm² per meV and atom) | Standard error of S over ten batches of directions |
| --- | --- | --- | --- |
| 14.9 | 3.59 | 0.0580 | ±0.0010 |
| 21.3 | 5.16 | 0.0324 | ±0.0012 |
| 31.7 | 7.66 | 0.0411 | ±0.0019 |
| 40.7 | 9.84 | 0.0372 | ±0.0021 |
| 49.7 | 12.03 | 0.0265 | ±0.0010 |
| 57.5 | 13.90 | 0.0448 | ±0.0014 |
| 64.0 | 15.47 | 0.0267 | ±0.0012 |
| 69.1 | 16.72 | 0.0285 | ±0.0008 |
| 88.5 | 21.40 | 0.0254 | ±0.0010 |
| 104.0 | 25.15 | 0.0431 | ±0.0009 |

## Limits

The bars cover the sampling alone. Incoherent scattering, absorption, scattering by several phonons and the modes' widths are left out, as is which Q and E an instrument can reach. With the force constants interpolated between the supercell's own wave vectors, F1 has imaginary modes down to 0.19i THz, which are left out of any sum that meets them. At q = (0, 0, −1/9) in the conventional cell's reciprocal axes, interpolation gives 0.19i THz, and a supercell that holds that wave vector gives 0.61 THz. So that mode is an artefact of the interpolation. No separate long-range electric term is added to the phonons, so the splitting of longitudinal from transverse optical modes is missing at Γ and rough near it.

Further known sources of error: the form of the fit or interpolation.
